# Thermal conductivity of the lattice: MgAlAt5, polymorph S5

The DFT runs are in VASP (r²SCAN+rVV10).

The nominal charges in MgAlAt5 are Mg +2, Al +3 and At -1.

The potential here is PET-MAD (pet-mad-s v1.6.0), an open one that learned r²SCAN and covers these elements. It has no spin–orbit coupling, and no bar covers that. At is given a mass of 209.99, and the heat and damage of radioactive decay are left out.

Phonons carry heat in two ways. Each mode travels as a particle until it is scattered, which gives κ = Σ c·v·v·τ/V from its heat capacity c, group velocity v and lifetime τ. Where branches lie closer together than their widths, heat also passes between them like a wave. That second part, the coherence, comes from the terms of the Green–Kubo formula that join two different branches at one wave vector, each weighted by a Lorentzian of their difference in frequency with the sum of their widths. It is negligible in simple crystals, but its share grows with temperature, and it can dominate in large or soft cells. Both need the modes' widths, and so the cubic part of the energy.

## Polymorph S5

The structure (28 atoms in the primitive cell) is at rest in the potential, and its harmonic constants come from a supercell of 168 atoms.

### How anharmonic it is

Six supercells were drawn at each temperature from the harmonic phonons' own distribution of displacements, with zero-point motion and without modes under 0.3 THz. The measure is the rms of the force that the harmonic constants miss, over the rms of the whole force. Perturbation theory is taken here to be rough where that passes 0.4.

| T (K) | All atoms | Mg | Al | At |
| --- | --- | --- | --- | --- |
| 100 | 0.210 | 0.304 | 0.181 | 0.216 |
| 300 | 0.367 | 0.501 | 0.288 | 0.369 |
| 600 | 0.512 | 0.627 | 0.435 | 0.509 |

### Third-order force constants

Each atom of the primitive cell was moved by ±0.03 Å along each axis, together with each atom within 6.99 Å of it, in a supercell of 112 atoms. That took 32,688 supercells. From the force F on a third atom, Φ = −[F(+,+) − F(+,−) − F(−,+) + F(−,−)]/(4h²), where h is the step. The constants were kept for the 14,572 ordered sets of three atoms, the first in the primitive cell, that all lie within that range of one another. They should not depend on the order of the three, and averaging over the orders changed them by 0.89%. They should also sum to zero over any one atom, since moving the whole crystal costs nothing. The cut-off breaks that rule slightly, and restoring it changed them by 1.17%.

### Widths

A mode decays into two others, or merges with one, at a rate given by the golden rule, and its width is that rate over 2π. The sum runs over a mesh of 168 wave vectors, of which 85 are distinct, with tetrahedra for the conservation of energy. Natural isotopes add a width that doesn't depend on temperature. Widths here are full widths in THz, and a lifetime is τ = 1/(2π × width). These are the optical modes at Γ. The rule fails for a mode that is wider than its frequency, and overstates the isotopes' width in a flat branch. No separate long-range electric term is added to the phonons, so the splitting of longitudinal from transverse optical modes is missing at Γ and rough near it.

| Mode | THz | Width at 100 K | 300 K | 600 K | From isotopes | Lifetime at 300 K (ps) |
| --- | --- | --- | --- | --- | --- | --- |
| 4 | 0.29 | 0.0043 | 0.0131 | 0.0263 | 0.0000 | 12.1 |
| 5 | 0.31 | 0.0047 | 0.0141 | 0.0283 | 0.0000 | 11.3 |
| 6 | 0.46 | 0.0074 | 0.0226 | 0.0452 | 0.0000 | 7.05 |
| 7 | 0.50 | 0.0064 | 0.0198 | 0.0396 | 0.0000 | 8.06 |
| 8 | 0.53 | 0.0230 | 0.0696 | 0.1394 | 0.0000 | 2.29 |
| 9 | 0.65 | 0.0090 | 0.0276 | 0.0552 | 0.0000 | 5.78 |
| 10 | 0.65 | 0.0090 | 0.0274 | 0.0548 | 0.0000 | 5.82 |
| 11 | 0.71 | 0.0120 | 0.0364 | 0.0729 | 0.0000 | 4.37 |
| 12 | 0.76 | 0.0098 | 0.0298 | 0.0597 | 0.0000 | 5.34 |
| 13 | 0.79 | 0.0078 | 0.0237 | 0.0475 | 0.0000 | 6.72 |
| 14 | 0.80 | 0.0087 | 0.0265 | 0.0531 | 0.0000 | 6.00 |
| 15 | 0.80 | 0.0083 | 0.0252 | 0.0505 | 0.0000 | 6.31 |
| 16 | 0.91 | 0.0128 | 0.0387 | 0.0775 | 0.0000 | 4.11 |
| 17 | 0.94 | 0.0083 | 0.0253 | 0.0507 | 0.0000 | 6.28 |
| 18 | 0.99 | 0.0071 | 0.0216 | 0.0434 | 0.0000 | 7.36 |
| 19 | 1.03 | 0.0088 | 0.0269 | 0.0538 | 0.0000 | 5.93 |
| 20 | 1.06 | 0.0097 | 0.0321 | 0.0649 | 0.0000 | 4.96 |
| 21 | 1.06 | 0.0120 | 0.0401 | 0.0811 | 0.0000 | 3.97 |
| 22 | 1.07 | 0.0100 | 0.0338 | 0.0684 | 0.0000 | 4.71 |
| 23 | 1.12 | 0.0088 | 0.0268 | 0.0537 | 0.0000 | 5.95 |
| 24 | 1.13 | 0.0098 | 0.0299 | 0.0598 | 0.0000 | 5.33 |
| 25 | 1.14 | 0.0119 | 0.0383 | 0.0772 | 0.0000 | 4.16 |
| 26 | 1.14 | 0.0191 | 0.0673 | 0.1369 | 0.0000 | 2.36 |
| 27 | 1.15 | 0.0209 | 0.0763 | 0.1559 | 0.0000 | 2.08 |
| 28 | 1.21 | 0.0128 | 0.0445 | 0.0904 | 0.0000 | 3.58 |
| 29 | 1.21 | 0.0093 | 0.0301 | 0.0608 | 0.0000 | 5.28 |
| 30 | 1.25 | 0.0046 | 0.0148 | 0.0299 | 0.0000 | 10.7 |
| 31 | 1.29 | 0.0071 | 0.0214 | 0.0428 | 0.0000 | 7.44 |
| 32 | 1.31 | 0.0252 | 0.0758 | 0.1517 | 0.0000 | 2.10 |
| 33 | 1.32 | 0.0225 | 0.0686 | 0.1374 | 0.0000 | 2.32 |
| 34 | 1.36 | 0.0182 | 0.0604 | 0.1222 | 0.0000 | 2.64 |
| 35 | 1.37 | 0.0193 | 0.0669 | 0.1360 | 0.0000 | 2.38 |
| 36 | 1.39 | 0.0146 | 0.0500 | 0.1014 | 0.0000 | 3.18 |
| 37 | 1.39 | 0.0139 | 0.0482 | 0.0980 | 0.0000 | 3.30 |
| 38 | 1.41 | 0.0225 | 0.0690 | 0.1384 | 0.0000 | 2.31 |
| 39 | 1.42 | 0.0171 | 0.0569 | 0.1151 | 0.0000 | 2.80 |
| 40 | 1.42 | 0.0206 | 0.0656 | 0.1321 | 0.0000 | 2.43 |
| 41 | 1.49 | 0.0199 | 0.0633 | 0.1275 | 0.0000 | 2.51 |
| 42 | 1.50 | 0.0322 | 0.0966 | 0.1932 | 0.0000 | 1.65 |
| 43 | 1.51 | 0.0314 | 0.0945 | 0.1891 | 0.0000 | 1.68 |
| 44 | 1.55 | 0.0178 | 0.0551 | 0.1106 | 0.0000 | 2.89 |
| 45 | 1.57 | 0.0220 | 0.0673 | 0.1350 | 0.0000 | 2.36 |
| 46 | 1.60 | 0.0069 | 0.0222 | 0.0446 | 0.0000 | 7.18 |
| 47 | 1.60 | 0.0071 | 0.0223 | 0.0449 | 0.0000 | 7.13 |
| 48 | 1.62 | 0.0162 | 0.0608 | 0.1243 | 0.0000 | 2.62 |
| 49 | 1.62 | 0.0175 | 0.0649 | 0.1326 | 0.0000 | 2.45 |
| 50 | 1.71 | 0.0123 | 0.0382 | 0.0766 | 0.0000 | 4.17 |
| 51 | 1.76 | 0.0144 | 0.0437 | 0.0875 | 0.0000 | 3.64 |
| 52 | 1.78 | 0.0147 | 0.0443 | 0.0886 | 0.0000 | 3.60 |
| 53 | 1.93 | 0.0391 | 0.1363 | 0.2770 | 0.0000 | 1.17 |
| 54 | 1.94 | 0.0416 | 0.1439 | 0.2922 | 0.0000 | 1.11 |
| 55 | 2.03 | 0.0158 | 0.0475 | 0.0950 | 0.0000 | 3.35 |
| 56 | 2.06 | 0.0481 | 0.1628 | 0.3299 | 0.0000 | 0.978 |
| 57 | 2.88 | 0.0256 | 0.0771 | 0.1545 | 0.0000 | 2.06 |
| 58 | 2.90 | 0.0278 | 0.0834 | 0.1671 | 0.0000 | 1.91 |
| 59 | 3.01 | 0.0147 | 0.0432 | 0.0863 | 0.0000 | 3.69 |
| 60 | 3.02 | 0.0117 | 0.0350 | 0.0702 | 0.0000 | 4.54 |
| 61 | 3.44 | 0.2428 | 0.7858 | 1.5839 | 0.0000 | 0.203 |
| 62 | 3.56 | 0.1934 | 0.6324 | 1.2760 | 0.0658 | 0.228 |
| 63 | 3.63 | 0.2040 | 0.6545 | 1.3182 | 0.0176 | 0.237 |
| 64 | 3.73 | 0.2518 | 0.8321 | 1.6807 | 0.0141 | 0.188 |
| 65 | 3.79 | 0.1900 | 0.6307 | 1.2743 | 0.0040 | 0.251 |
| 66 | 3.81 | 0.2052 | 0.6888 | 1.3934 | 0.0101 | 0.228 |
| 67 | 4.51 | 0.3881 | 1.1826 | 2.3698 | 0.0091 | 0.134 |
| 68 | 4.51 | 0.4046 | 1.2380 | 2.4819 | 0.0088 | 0.128 |
| 69 | 5.06 | 1.0713 | 2.9926 | overdamped | 0.0070 | 0.0531 |
| 70 | 5.07 | 0.9960 | 2.7797 | overdamped | 0.0048 | 0.0572 |
| 71 | 5.47 | 0.0354 | 0.1559 | 0.3273 | 0.0000 | 1.02 |
| 72 | 5.49 | 0.0362 | 0.1611 | 0.3388 | 0.0000 | 0.988 |
| 73 | 5.85 | 0.4640 | 1.2605 | 2.4951 | 0.0058 | 0.126 |
| 74 | 6.32 | 0.3875 | 1.0578 | 2.0946 | 0.0002 | 0.150 |
| 75 | 7.16 | 0.0355 | 0.1085 | 0.2176 | 0.0000 | 1.47 |
| 76 | 7.23 | 0.0296 | 0.0866 | 0.1729 | 0.0000 | 1.84 |
| 77 | 7.91 | 0.0331 | 0.0975 | 0.1947 | 0.0000 | 1.63 |
| 78 | 7.93 | 0.0465 | 0.1396 | 0.2796 | 0.0000 | 1.14 |
| 79 | 8.48 | 0.0416 | 0.1043 | 0.2044 | 0.0000 | 1.53 |
| 80 | 8.60 | 0.0288 | 0.0736 | 0.1446 | 0.0000 | 2.16 |
| 81 | 10.77 | 0.0010 | 0.0030 | 0.0061 | 0.0000 | 52.5 |
| 82 | 10.80 | 0.0012 | 0.0033 | 0.0065 | 0.0000 | 48.3 |
| 83 | 11.16 | 0.0732 | 0.1536 | 0.2935 | 0.0000 | 1.04 |
| 84 | 11.28 | 0.0540 | 0.1150 | 0.2200 | 0.0000 | 1.38 |

Over the whole mesh at 300 K, with the branches numbered by frequency and the means weighted by heat capacity:

| Branch | Mean THz | Heat capacity (kJ/(m³ K)) | Mean speed (km/s) | Mean width (THz) | Particle conductivity (mW/(m K)) |
| --- | --- | --- | --- | --- | --- |
| 1 | 0.39 | 11.5 | 0.624 | 0.0213 | 17.9 |
| 2 | 0.44 | 11.5 | 0.579 | 0.0214 | 17.4 |
| 3 | 0.50 | 11.5 | 0.564 | 0.0298 | 13.1 |
| 4 | 0.54 | 11.6 | 0.440 | 0.0284 | 9.8 |
| 5 | 0.58 | 11.6 | 0.479 | 0.0299 | 9.7 |
| 6 | 0.62 | 11.6 | 0.374 | 0.0309 | 4.8 |
| 7 | 0.65 | 11.6 | 0.395 | 0.0325 | 5.9 |
| 8 | 0.68 | 11.6 | 0.330 | 0.0357 | 2.7 |
| 9 | 0.72 | 11.6 | 0.278 | 0.0316 | 2.8 |
| 10 | 0.75 | 11.6 | 0.338 | 0.0314 | 3.9 |
| 11 | 0.77 | 11.6 | 0.300 | 0.0299 | 3.4 |
| 12 | 0.79 | 11.6 | 0.254 | 0.0293 | 2.1 |
| 13 | 0.82 | 11.6 | 0.293 | 0.0291 | 3.2 |
| 14 | 0.84 | 11.6 | 0.247 | 0.0290 | 2.0 |
| 15 | 0.86 | 11.6 | 0.204 | 0.0312 | 1.0 |
| 16 | 0.89 | 11.6 | 0.187 | 0.0337 | 0.9 |
| 17 | 0.91 | 11.6 | 0.219 | 0.0312 | 1.5 |
| 18 | 0.93 | 11.6 | 0.321 | 0.0294 | 3.4 |
| 19 | 0.97 | 11.6 | 0.379 | 0.0278 | 4.2 |
| 20 | 1.00 | 11.6 | 0.334 | 0.0269 | 3.7 |
| 21 | 1.03 | 11.6 | 0.453 | 0.0301 | 5.7 |
| 22 | 1.05 | 11.6 | 0.490 | 0.0320 | 6.6 |
| 23 | 1.09 | 11.6 | 0.270 | 0.0273 | 2.6 |
| 24 | 1.12 | 11.6 | 0.305 | 0.0284 | 2.5 |
| 25 | 1.14 | 11.6 | 0.373 | 0.0339 | 3.3 |
| 26 | 1.16 | 11.6 | 0.326 | 0.0364 | 2.6 |
| 27 | 1.19 | 11.6 | 0.306 | 0.0406 | 2.4 |
| 28 | 1.21 | 11.6 | 0.267 | 0.0378 | 1.5 |
| 29 | 1.24 | 11.6 | 0.279 | 0.0461 | 1.4 |
| 30 | 1.26 | 11.5 | 0.287 | 0.0517 | 1.5 |
| 31 | 1.28 | 11.5 | 0.219 | 0.0564 | 0.8 |
| 32 | 1.30 | 11.5 | 0.273 | 0.0559 | 1.3 |
| 33 | 1.31 | 11.5 | 0.226 | 0.0546 | 0.9 |
| 34 | 1.33 | 11.5 | 0.213 | 0.0529 | 0.9 |
| 35 | 1.34 | 11.5 | 0.192 | 0.0524 | 0.9 |
| 36 | 1.36 | 11.5 | 0.193 | 0.0559 | 0.7 |
| 37 | 1.37 | 11.5 | 0.165 | 0.0547 | 0.4 |
| 38 | 1.39 | 11.5 | 0.170 | 0.0537 | 0.6 |
| 39 | 1.40 | 11.5 | 0.233 | 0.0527 | 1.1 |
| 40 | 1.41 | 11.5 | 0.175 | 0.0567 | 0.7 |
| 41 | 1.44 | 11.5 | 0.181 | 0.0640 | 0.5 |
| 42 | 1.45 | 11.5 | 0.172 | 0.0635 | 0.5 |
| 43 | 1.48 | 11.5 | 0.312 | 0.0646 | 1.8 |
| 44 | 1.50 | 11.5 | 0.308 | 0.0613 | 2.5 |
| 45 | 1.56 | 11.5 | 0.244 | 0.0632 | 2.1 |
| 46 | 1.58 | 11.5 | 0.125 | 0.0586 | 0.6 |
| 47 | 1.62 | 11.5 | 0.247 | 0.0646 | 1.6 |
| 48 | 1.66 | 11.5 | 0.354 | 0.0507 | 2.0 |
| 49 | 1.69 | 11.5 | 0.284 | 0.0544 | 1.1 |
| 50 | 1.71 | 11.5 | 0.283 | 0.0570 | 1.1 |
| 51 | 1.74 | 11.5 | 0.215 | 0.0479 | 0.8 |
| 52 | 1.76 | 11.5 | 0.241 | 0.0498 | 0.9 |
| 53 | 1.94 | 11.5 | 0.128 | 0.1261 | 0.1 |
| 54 | 1.95 | 11.5 | 0.105 | 0.1191 | 0.1 |
| 55 | 1.99 | 11.5 | 0.131 | 0.1141 | 0.1 |
| 56 | 2.00 | 11.5 | 0.156 | 0.1342 | 0.1 |
| 57 | 2.90 | 11.4 | 0.059 | 0.0603 | 0.0 |
| 58 | 2.92 | 11.4 | 0.065 | 0.0692 | 0.1 |
| 59 | 2.99 | 11.4 | 0.098 | 0.0556 | 0.1 |
| 60 | 3.00 | 11.4 | 0.077 | 0.0583 | 0.1 |
| 61 | 3.53 | 11.3 | 0.376 | 0.8033 | 0.1 |
| 62 | 3.61 | 11.3 | 0.239 | 0.7984 | 0.1 |
| 63 | 3.68 | 11.3 | 0.247 | 0.7950 | 0.1 |
| 64 | 3.75 | 11.2 | 0.233 | 0.7708 | 0.1 |
| 65 | 3.99 | 11.2 | 1.098 | 0.8971 | 1.0 |
| 66 | 4.13 | 11.2 | 1.483 | 0.9746 | 1.7 |
| 67 | 4.46 | 11.1 | 1.808 | 1.5064 | 1.5 |
| 68 | 4.72 | 11.1 | 1.874 | 1.8799 | 1.6 |
| 69 | 5.21 | 10.9 | 1.415 | 2.1249 | 0.7 |
| 70 | 5.38 | 10.9 | 1.181 | 1.7168 | 0.6 |
| 71 | 5.58 | 10.8 | 0.996 | 1.2264 | 0.7 |
| 72 | 5.67 | 10.8 | 0.764 | 1.0380 | 0.7 |
| 73 | 5.93 | 10.8 | 1.285 | 0.4367 | 6.9 |
| 74 | 6.07 | 10.7 | 1.489 | 0.4915 | 7.7 |
| 75 | 6.88 | 10.5 | 0.899 | 0.1455 | 3.7 |
| 76 | 6.93 | 10.5 | 0.899 | 0.1361 | 3.8 |
| 77 | 8.14 | 10.1 | 0.555 | 0.0972 | 2.0 |
| 78 | 8.18 | 10.1 | 0.599 | 0.1069 | 2.1 |
| 79 | 8.48 | 10.0 | 0.163 | 0.1505 | 0.1 |
| 80 | 8.54 | 9.9 | 0.175 | 0.1322 | 0.2 |
| 81 | 10.82 | 9.1 | 0.150 | 0.0029 | 4.9 |
| 82 | 10.88 | 9.1 | 0.165 | 0.0046 | 4.3 |
| 83 | 11.04 | 9.0 | 0.268 | 0.0853 | 1.8 |
| 84 | 11.12 | 9.0 | 0.372 | 0.0834 | 2.9 |

The heat capacity comes to 0.944 MJ/(m³ K), and the last column to 0.217 W/(m K). The mean mode moves at 0.41 km/s and has a width of 0.23 THz, against a mean spacing between branches of 11.27/84 = 0.13 THz. Weighted by the particle conductivity, the median speed is 0.80 km/s, the median lifetime 5.5 ps and the median mean free path 3.5 nm.

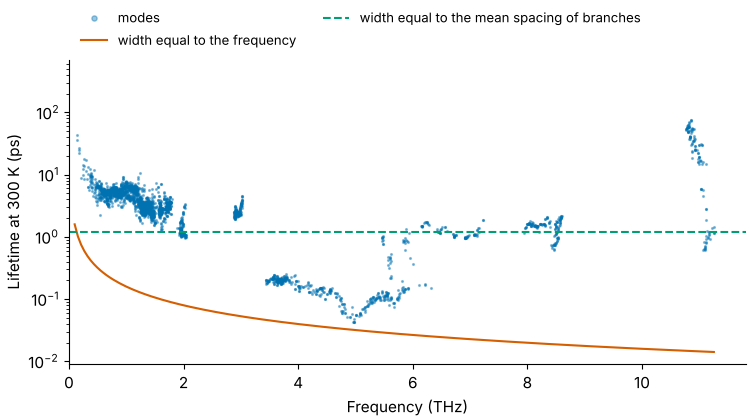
The lifetimes at 300 K of 2,500 modes of S5, picked at random from the mesh's distinct wave vectors. Modes below the dashed line overlap their neighbours, as do some above it where branches crowd. Below the solid line a mode would hardly oscillate, and none of those drawn lies there.

### The conductivity

Conductivities are in W/(m K). x, y and z are the Cartesian axes in which the conventional cell's unit vectors are a = (1.000, 0.000, 0.001), b = (0.001, 1.000, 0.000), c = (0.068, 0.120, 0.990).

| T (K) | xx | yy | zz | yz | xz | xy | Mean as particles | Mean between branches | Mean in total | Width ÷ frequency, capped at 100%, mean by heat capacity |
| --- | --- | --- | --- | --- | --- | --- | --- | --- | --- | --- |
| 50 | 2.039 | 1.697 | 0.170 | 0.002 | 0.018 | −0.024 | 1.210 | 0.092 | 1.302 | 0.8% |
| 100 | 1.176 | 0.858 | 0.091 | 0.001 | 0.009 | −0.012 | 0.597 | 0.112 | 0.708 | 2.1% |
| 150 | 0.894 | 0.613 | 0.068 | 0.001 | 0.007 | −0.007 | 0.412 | 0.113 | 0.525 | 3.3% |
| 200 | 0.733 | 0.491 | 0.059 | 0.001 | 0.005 | −0.005 | 0.317 | 0.111 | 0.428 | 4.5% |
| 300 | 0.548 | 0.365 | 0.051 | 0.001 | 0.004 | −0.003 | 0.217 | 0.104 | 0.321 | 6.9% |
| 400 | 0.444 | 0.299 | 0.050 | 0.001 | 0.004 | −0.002 | 0.165 | 0.099 | 0.264 | 9.2% |
| 500 | 0.378 | 0.258 | 0.050 | 0.001 | 0.003 | −0.002 | 0.133 | 0.096 | 0.229 | 11.4% |
| 600 | 0.333 | 0.230 | 0.051 | 0.001 | 0.003 | −0.002 | 0.111 | 0.094 | 0.205 | 13.6% |
| 750 | 0.287 | 0.202 | 0.054 | 0.001 | 0.003 | −0.001 | 0.089 | 0.092 | 0.181 | 16.7% |
| 900 | 0.255 | 0.183 | 0.056 | 0.001 | 0.003 | −0.001 | 0.074 | 0.090 | 0.165 | 19.7% |

At 300 K the principal values are 0.0514, 0.365 and 0.548, and the terms between branches give 32% of the mean. From 300 to 600 K the mean goes as T to the power −0.65, where particles with a classical heat capacity would give −1. The value at 50 K hangs on few modes, and is the least sure.

With the heat capacity C, the mean conductivity gives the diffusivity κ/C, which sets how fast a change of temperature spreads, and the effusivity √(κC), which sets how much heat a surface takes up.

| T (K) | κ (W/(m K)) | C (MJ/(m³ K)) | Diffusivity (mm²/s) | Effusivity (W √s/(m² K)) |
| --- | --- | --- | --- | --- |
| 100 | 0.708 | 0.807 | 0.877 | 760 |
| 300 | 0.321 | 0.944 | 0.341 | 550 |
| 600 | 0.205 | 0.965 | 0.212 | 440 |

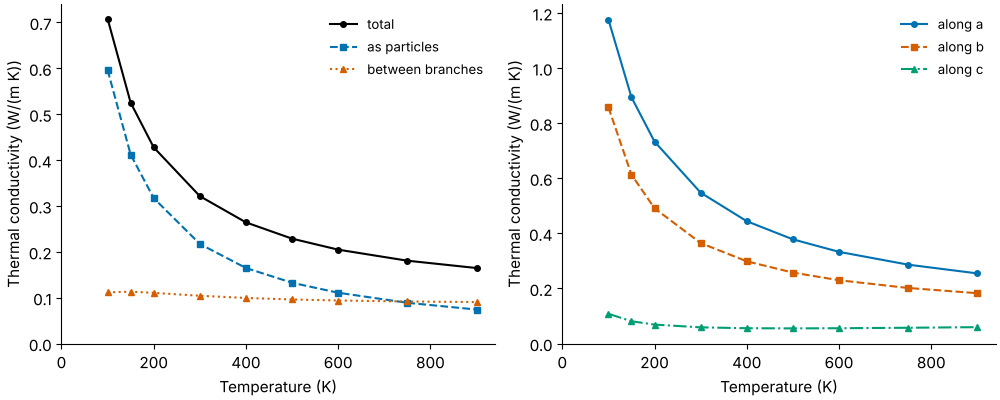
The lattice's thermal conductivity of S5, from the first run (on a mesh, with Lorentzian lines), as the mean over directions with its two parts (left), and in total along the conventional cell's axes (right).

### Which phonons carry it

| Frequency (THz) | Particle conductivity at 300 K (mW/(m K)) |
| --- | --- |
| 0.00 to 0.56 | 70.5 |
| 0.56 to 1.13 | 60.7 |
| 1.13 to 1.69 | 33.1 |
| 1.69 to 2.26 | 3.5 |
| 2.26 to 2.82 | 0.0 |
| 2.82 to 3.38 | 0.3 |
| 3.38 to 3.95 | 0.8 |
| 3.95 to 4.51 | 3.5 |
| 4.51 to 5.08 | 1.9 |
| 5.08 to 5.64 | 2.9 |
| 5.64 to 6.20 | 10.4 |
| 6.20 to 6.77 | 7.3 |
| 6.77 to 7.33 | 4.1 |
| 7.33 to 7.89 | 0.0 |
| 7.89 to 8.46 | 4.2 |
| 8.46 to 9.02 | 0.2 |
| 9.02 to 9.59 | 0.0 |
| 9.59 to 10.15 | 0.0 |
| 10.15 to 10.71 | 0.0 |
| 10.71 to 11.28 | 13.8 |

| Mean free path up to (nm) | Share of the particle conductivity |
| --- | --- |
| 0.12 | 0.5% |
| 0.24 | 2.1% |
| 0.48 | 5.2% |
| 0.96 | 10.4% |
| 1.9 | 26.8% |
| 3.9 | 52.1% |
| 7.7 | 76.9% |
| 15 | 90.7% |
| 31 | 99.4% |

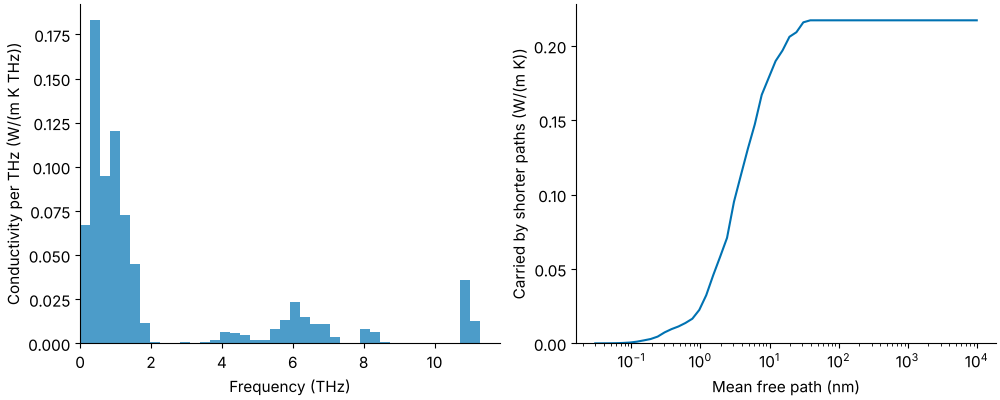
Which phonons of S5 carry the particle part of the conductivity at 300 K, by frequency (left) and accumulated over mean free path (right). Half of it comes from under 1.0 THz, and half from paths shorter than 3.5 nm.

Walls a distance L apart add a rate of about v/L to each mode. This is the mean conductivity with them, taking the terms between branches as unchanged, beside that of an isotopically pure crystal.

| T (K) | Large crystal | L = 10 nm | L = 30 nm | L = 100 nm | L = 1,000 nm | No isotopes |
| --- | --- | --- | --- | --- | --- | --- |
| 100 | 0.708 | 0.388 | 0.519 | 0.624 | 0.697 | 0.709 |
| 300 | 0.321 | 0.256 | 0.290 | 0.310 | 0.320 | 0.322 |
| 600 | 0.205 | 0.183 | 0.196 | 0.202 | 0.204 | 0.205 |

### Convergence

At 300 K, as means over directions in W/(m K):

| Run | Wave vectors | Range of the constants (Å) | As particles | Between branches | Total |
| --- | --- | --- | --- | --- | --- |
| Main | 168 | 6.99 | 0.217 | 0.104 | 0.321 |
| Coarser mesh | 90 | 6.99 | 0.207 | 0.111 | 0.318 |
| Coarser mesh and shorter range | 90 | 5.68 | 0.210 | 0.111 | 0.320 |

The bar below also uses the test against r²SCAN+rVV10 that was made for the thermal expansion, in which the potential's harmonic forces were 0.93 times DFT's, and its anharmonic ones 1.02 times.

The runs' differences give an error bar on the mean at 300 K. Where the finer mesh gives more, what a mesh misses is taken to go as its spacing. The particle part goes as the harmonic constants to the power 3.5, over the square of the cubic ones, and the coherence roughly as the root of the harmonic ones. Scaling each set to match DFT's forces gives the last two rows.

| Source | Arithmetic | Change (W/(m K)) |
| --- | --- | --- |
| Mesh, carried on to an endless one | (0.321 − 0.318)/(∛(168/90) − 1) | 0.013 |
| Range of the constants | 0.320 − 0.318 | 0.002 |
| The potential against DFT, in the particle part | 0.217 × (1.02²/0.93^3.5 − 1) | 0.074 |
| The potential against DFT, in the coherence | 0.104 × (1/√0.93 − 1) | 0.004 |

The root of the sum of their squares is 0.075 W/(m K).

A finite mesh misses the longest sound waves, and relaxation times treat collisions that keep the crystal momentum as if they resisted the flow. Both tend to make the value too low, and leaving out four-phonon scattering and defects makes it too high.

## The polymorph's values

At 300 K the mean is 0.32 ± 0.08 W/(m K). That bar is the mean's alone, and covers the mesh and the range of the third-order constants, and the potential's difference from DFT. It doesn't cover the harmonic supercell's size, four-phonon scattering, the shift of frequencies with temperature or defects, which may matter more.

At 300 K S5 conducts 0.548, 0.365 and 0.0589 W/(m K) along its conventional axes a, b and c. Half of its particle part comes from mean free paths under 3.5 nm, and grains of 30 nm would bring the mean down to 0.290 W/(m K).

The formula for the coherence counts beating within one layer, chain or molecular unit as flow, even where no force joins that unit to the next. So it can overstate the conductivity across weak bonds, and with it the mean, which the bar doesn't cover. In S5 51% of the rms force at 600 K isn't harmonic, so its values at that temperature and above are rough. For Mg in S5 50% of the rms force isn't harmonic at 300 K, so that element's motion is rough from there. No separate long-range electric term is added to the phonons, so the splitting of longitudinal from transverse optical modes is missing at Γ and rough near it. The values are for a perfect crystal, and assume that the phase survives at each temperature.


